# Band edges against the vacuum: Np4P3Cl7, polymorph S3

The nominal charges in Np4P3Cl7 are Np +4, P -3 and Cl -1.

## Set-up

The slabs are cut from polymorph S3, as DFT relaxed it. Some spins start up and the others down, as in the lowest order that fits the crystal's cell. No other order or filling of the orbitals was tried in the slabs. U is 2.2 eV on Np, as calculated for this crystal. The crystal's cell and atoms were relaxed without U, and are kept. The slabs are those of the surface energies, with the same indices.

A crystal's levels have no zero of their own, so a slab ties them to the vacuum. A thin slab's own levels are moved by its faces and by confinement, so the crystal's edges are carried into it instead, by the potential at the cores of the atoms in its middle. The ionisation energy runs from the valence top to the vacuum, and the electron affinity from the conduction bottom. Both depend on the face, through its dipole.

## The crystal

In r²SCAN+rVV10+U on a 4×2×1 mesh, VASP printed the potential at each atom's core, and the levels at the k-points of the two edges:

```
 average (electrostatic) potential at core
       1-130.7207       2-131.7830       3-130.6117       4-130.7223       5-131.7929
       6-130.6068       7-148.0606       8-148.0244       9-147.3613      10-148.2837
      11-148.0155      12-147.4509      13-148.1264      14-148.0561      15-148.0179
      16-147.3670      17-148.2721      18-148.0177      19-147.4557      20-148.1347
      21-106.5782      22-105.8490      23-106.0345      24-105.9699      25-106.5749
      26-105.8409      27-106.0337      28-105.9887

 spin component 1
 k-point     1 :       0.0000    0.0000    0.0000
  band No.  band energies     occupation 
    122       5.5692      1.00000
    123       5.9944      1.00000
    124       6.0585      1.00000
    125       6.8757      0.00000
    126       7.0324      0.00000
    127       7.5366      0.00000
```

The highest filled level is 6.059 eV and the lowest empty one 6.876, on the crystal's own zero. The gap on this mesh is 0.817 eV.

## The (001) face

The slab has 28 atoms in 1 repeat of the crystal, and as cut is 15.2 Å thick. No thicker one was run in DFT.

This is VASP's electrostatic energy of an electron, averaged over planes, on the slab's own zero. Each pair is a height above the slab's middle in Å and the energy in eV.

```
−14.76 5.527; −14.26 5.527; −13.76 5.527; −13.26 5.527; −12.76 5.527; −12.26 5.527; −11.76 5.527; −11.26 5.527; −10.76 5.527; −10.26 5.526; −9.76 5.518; −9.26 5.476; −8.76 5.240; −8.26 3.954; −7.76 0.779; −7.26 1.708; −6.76 −0.220; −6.26 −5.484; −5.76 −7.727; −5.26 −12.435; −4.76 −10.228; −4.26 −8.222; −3.76 −8.485; −3.26 −10.618; −2.76 −11.696; −2.26 −10.175; −1.76 −4.415; −1.26 0.264; −0.76 −1.542; −0.26 −3.343; 0.24 −1.295; 0.74 1.843; 1.24 −1.303; 1.74 −6.034; 2.24 −8.395; 2.74 −11.779; 3.24 −8.772; 3.74 −7.501; 4.24 −8.212; 4.74 −9.642; 5.24 −11.500; 5.74 −8.389; 6.24 −1.807; 6.74 0.640; 7.24 −1.787; 7.74 1.364; 8.24 5.569; 8.74 6.524; 9.24 6.695; 9.74 6.724; 10.24 6.729; 10.74 6.730; 11.24 6.730; 11.74 6.730; 12.24 6.730; 12.74 6.730; 13.24 6.730; 13.74 6.730; 14.24 6.730; 14.74 6.730
```

The vacuum level, read 1.5 Å from the cell's edge, is 5.527 eV below the slab and 6.730 above it. It changes by 0.000 eV over the next 0.7 Å inward.

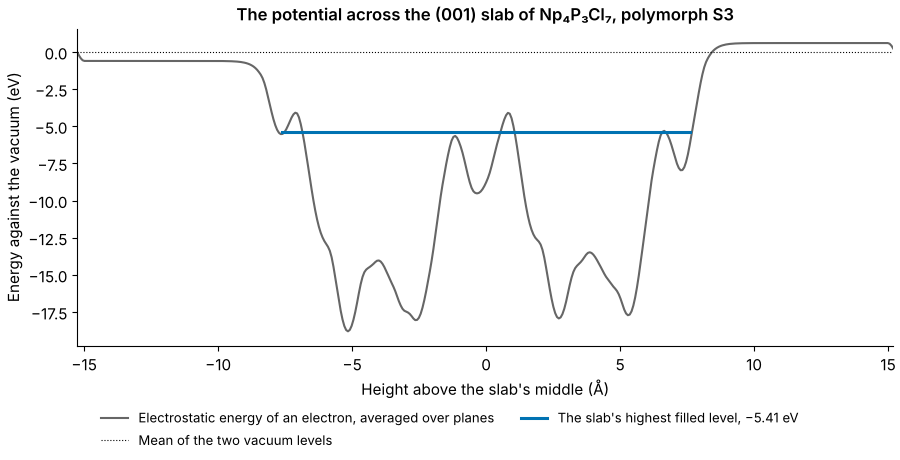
The potential across the (001) slab in r²SCAN+rVV10+U, with the slab's own highest filled level. The step at the cell's edge is the dipole correction.

VASP printed the potential at each atom's core, and the levels at the k-points of the slab's highest filled one and its lowest empty one:

```
 average (electrostatic) potential at core
       1-136.6928       2-136.8134       3-137.8440       4-136.0409       5-136.0730
       6-137.1309       7-153.4776       8-154.2851       9-154.3271      10-154.4036
      11-154.0296      12-153.3636      13-153.8857      14-153.0204      15-153.5316
      16-153.6802      17-153.5817      18-153.4209      19-152.5105      20-152.8805
      21-112.0281      22-112.7489      23-112.0406      24-112.0155      25-111.3725
      26-112.0988      27-111.3698      28-111.2023

 spin component 2
 k-point     5 :       0.0000    0.5000    0.0000
  band No.  band energies     occupation 
    122       0.0063      1.00000
    123       0.1234      1.00000
    124       0.7190      0.95512
    125       0.7976      0.02236
    126       1.4986      0.00000
    127       1.6030      0.00000

 spin component 2
 k-point     1 :       0.0000    0.0000    0.0000
  band No.  band energies     occupation 
    122       0.0433      1.00000
    123       0.1232      1.00000
    124       0.6966      0.99703
    125       0.7772      0.14690
    126       1.4939      0.00000
    127       1.5585      0.00000
```

The potential at each atom's core, in eV, is compared with that at the same site of the crystal. The atoms marked as inner give the shift between the two zeros, and the others show how far the face's influence reaches.

| Atom | Height (Å) | In the slab | In the crystal | Shift | Inner |
| --- | --- | --- | --- | --- | --- |
| Cl 7 | −7.69 | −153.478 | −147.367 | −6.111 |  |
| Cl 8 | −6.39 | −154.285 | −148.024 | −6.261 |  |
| Np 21 | −5.80 | −112.028 | −105.849 | −6.179 |  |
| Cl 9 | −5.22 | −154.327 | −148.126 | −6.201 |  |
| P 1 | −5.13 | −136.693 | −130.612 | −6.081 |  |
| Np 22 | −4.64 | −112.749 | −106.578 | −6.171 |  |
| P 2 | −4.06 | −136.813 | −130.721 | −6.093 |  |
| P 3 | −3.43 | −137.844 | −131.783 | −6.061 |  |
| Np 23 | −3.14 | −112.041 | −105.970 | −6.071 |  |
| Cl 10 | −2.76 | −154.404 | −148.284 | −6.120 | yes |
| Cl 11 | −2.32 | −154.030 | −148.016 | −6.014 | yes |
| Np 24 | −1.99 | −112.016 | −106.034 | −5.981 | yes |
| Cl 12 | −0.63 | −153.364 | −147.451 | −5.913 | yes |
| Cl 13 | −0.25 | −153.886 | −148.061 | −5.825 | yes |
| Cl 14 | 0.25 | −153.020 | −147.361 | −5.659 | yes |
| Cl 15 | 1.51 | −153.532 | −148.018 | −5.514 | yes |
| Np 25 | 2.02 | −111.373 | −105.841 | −5.532 | yes |
| Cl 16 | 2.63 | −153.680 | −148.135 | −5.546 | yes |
| P 4 | 2.74 | −136.041 | −130.607 | −5.434 | yes |
| Np 26 | 3.21 | −112.099 | −106.575 | −5.524 |  |
| P 5 | 3.74 | −136.073 | −130.722 | −5.351 |  |
| P 6 | 4.40 | −137.131 | −131.793 | −5.338 |  |
| Np 27 | 4.69 | −111.370 | −105.989 | −5.381 |  |
| Cl 17 | 5.19 | −153.582 | −148.272 | −5.310 |  |
| Cl 18 | 5.52 | −153.421 | −148.018 | −5.403 |  |
| Np 28 | 5.84 | −111.202 | −106.034 | −5.169 |  |
| Cl 19 | 7.14 | −152.511 | −147.456 | −5.055 |  |
| Cl 20 | 7.53 | −152.881 | −148.056 | −4.824 |  |

The 10 inner atoms' mean shift is −5.754 eV, with a scatter of 0.052 about a slope that, if it went on, would drop 0.89 eV from the middle to a side.

No band edges are taken from this face, since its two sides differ, and its middle holds a field of about 0.1 V/Å, in a slab 15 Å thick. Its own highest filled level lies 4.81 and 6.01 eV under the vacuum below and above.

## The (1 0 −2) face

The slab has 56 atoms in 2 repeats of the crystal, and as cut is 14.5 Å thick. No thicker one was run in DFT.

This is VASP's electrostatic energy of an electron, averaged over planes, on the slab's own zero. Each pair is a height above the slab's middle in Å and the energy in eV.

```
−14.39 5.813; −13.89 5.813; −13.39 5.813; −12.89 5.813; −12.39 5.813; −11.89 5.813; −11.39 5.813; −10.89 5.813; −10.39 5.812; −9.89 5.808; −9.39 5.789; −8.89 5.695; −8.39 5.237; −7.89 3.120; −7.39 −5.352; −6.89 −12.185; −6.39 −11.506; −5.89 −9.268; −5.39 −3.863; −4.89 −2.155; −4.39 −3.998; −3.89 −8.083; −3.39 −6.810; −2.89 −7.175; −2.39 −7.549; −1.89 −5.029; −1.39 −8.434; −0.89 −6.210; −0.39 3.138; 0.11 4.391; 0.61 −0.050; 1.11 −10.007; 1.61 −13.355; 2.11 −10.427; 2.61 −4.549; 3.11 −1.805; 3.61 −1.636; 4.11 −7.088; 4.61 −6.532; 5.11 −4.970; 5.61 −7.820; 6.11 −5.622; 6.61 −4.110; 7.11 −8.701; 7.61 0.080; 8.11 5.677; 8.61 6.704; 9.11 6.888; 9.61 6.921; 10.11 6.927; 10.61 6.928; 11.11 6.928; 11.61 6.928; 12.11 6.928; 12.61 6.928; 13.11 6.928; 13.61 6.928; 14.11 6.928; 14.61 6.928
```

The vacuum level, read 1.5 Å from the cell's edge, is 5.813 eV below the slab and 6.928 above it. It changes by 0.000 eV over the next 0.7 Å inward.

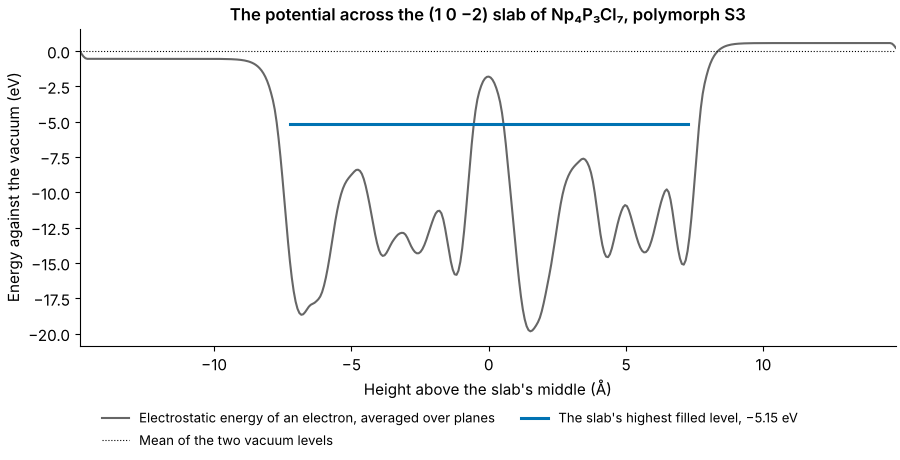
The potential across the (1 0 −2) slab in r²SCAN+rVV10+U, with the slab's own highest filled level. The step at the cell's edge is the dipole correction.

VASP printed the potential at each atom's core, and the levels at the k-points of the slab's highest filled one and its lowest empty one:

```
 average (electrostatic) potential at core
       1-136.0133       2-136.0110       3-137.1815       4-137.1810       5-136.0610
       6-136.0620       7-135.5790       8-135.5739       9-136.6727      10-136.6655
      11-135.5725      12-135.5696      13-153.0376      14-153.0416      15-152.8140
      16-152.8120      17-153.4315      18-153.4024      19-152.9081      20-152.9178
      21-153.4844      22-153.5275      23-153.4148      24-153.3541      25-153.1822
      26-153.1712      27-153.0817      28-153.0797      29-152.3737      30-152.3693
      31-152.8491      32-152.8515      33-152.2592      34-152.2570      35-152.7620
      36-152.7687      37-152.2313      38-152.2251      39-152.4375      40-152.4378
      41-111.3674      42-111.3737      43-111.3347      44-111.3346      45-111.2762
      46-111.2724      47-111.9470      48-111.9272      49-110.9880      50-110.9865
      51-110.8712      52-110.8697      53-110.7762      54-110.7709      55-111.2312
      56-111.2295

 spin component 1
 k-point     1 :       0.0000    0.0000    0.0000
  band No.  band energies     occupation 
    246       0.7271      1.00000
    247       1.0935      1.00000
    248       1.2166      0.94112
    249       1.2949      0.01668
    250       1.4058      0.00000
    251       2.0912      0.00000

 spin component 2
 k-point     1 :       0.0000    0.0000    0.0000
  band No.  band energies     occupation 
    246       0.7271      1.00000
    247       1.0859      1.00000
    248       1.2000      0.99058
    249       1.2844      0.05162
    250       1.4176      0.00000
    251       2.0785      0.00000
```

The potential at each atom's core, in eV, is compared with that at the same site of the crystal. The atoms marked as inner give the shift between the two zeros, and the others show how far the face's influence reaches.

| Atom | Height (Å) | In the slab | In the crystal | Shift | Inner |
| --- | --- | --- | --- | --- | --- |
| P 1 | −7.15 | −136.013 | −130.607 | −5.406 |  |
| P 2 | −7.14 | −136.011 | −130.612 | −5.399 |  |
| Cl 15 | −7.14 | −152.814 | −147.361 | −5.453 |  |
| Cl 16 | −7.13 | −152.812 | −147.367 | −5.445 |  |
| Cl 13 | −6.88 | −153.038 | −148.018 | −5.020 |  |
| Cl 14 | −6.88 | −153.042 | −148.016 | −5.026 |  |
| Np 41 | −6.21 | −111.367 | −105.989 | −5.379 |  |
| Np 42 | −6.20 | −111.374 | −105.970 | −5.404 |  |
| Np 43 | −6.07 | −111.335 | −105.841 | −5.494 |  |
| Np 44 | −6.06 | −111.335 | −105.849 | −5.486 |  |
| P 3 | −4.99 | −137.181 | −131.793 | −5.389 |  |
| P 4 | −4.98 | −137.181 | −131.783 | −5.398 |  |
| Cl 17 | −4.17 | −153.431 | −148.018 | −5.414 |  |
| Cl 18 | −4.17 | −153.402 | −148.024 | −5.378 |  |
| P 5 | −3.96 | −136.061 | −130.722 | −5.339 |  |
| P 6 | −3.96 | −136.062 | −130.721 | −5.341 |  |
| Cl 19 | −3.63 | −152.908 | −147.456 | −5.452 |  |
| Cl 20 | −3.62 | −152.918 | −147.451 | −5.467 |  |
| Np 45 | −2.89 | −111.276 | −106.034 | −5.243 | yes |
| Np 46 | −2.89 | −111.272 | −106.034 | −5.238 | yes |
| Np 47 | −2.22 | −111.947 | −106.575 | −5.372 | yes |
| Np 48 | −2.22 | −111.927 | −106.578 | −5.349 | yes |
| Cl 21 | −1.26 | −153.484 | −148.272 | −5.212 | yes |
| Cl 22 | −1.26 | −153.528 | −148.284 | −5.244 | yes |
| Cl 23 | −1.09 | −153.415 | −148.135 | −5.280 | yes |
| Cl 24 | −1.09 | −153.354 | −148.126 | −5.228 | yes |
| Cl 25 | −1.07 | −153.182 | −148.061 | −5.122 | yes |
| Cl 26 | −1.07 | −153.171 | −148.056 | −5.115 | yes |
| Cl 27 | 1.07 | −153.082 | −148.018 | −5.064 | yes |
| Cl 28 | 1.07 | −153.080 | −148.016 | −5.064 | yes |
| P 7 | 1.12 | −135.579 | −130.607 | −4.972 | yes |
| P 8 | 1.13 | −135.574 | −130.612 | −4.962 | yes |
| Cl 29 | 1.50 | −152.374 | −147.361 | −5.012 | yes |
| Cl 30 | 1.51 | −152.369 | −147.367 | −5.002 | yes |
| Np 49 | 1.84 | −110.988 | −105.989 | −4.999 | yes |
| Np 50 | 1.85 | −110.987 | −105.970 | −5.017 | yes |
| Np 51 | 2.19 | −110.871 | −105.841 | −5.030 | yes |
| Np 52 | 2.19 | −110.870 | −105.849 | −5.021 | yes |
| P 9 | 3.24 | −136.673 | −131.793 | −4.880 | yes |
| P 10 | 3.24 | −136.666 | −131.783 | −4.883 | yes |
| Cl 31 | 4.06 | −152.849 | −148.018 | −4.831 |  |
| Cl 32 | 4.06 | −152.851 | −148.024 | −4.827 |  |
| P 11 | 4.35 | −135.572 | −130.722 | −4.850 |  |
| P 12 | 4.35 | −135.570 | −130.721 | −4.849 |  |
| Cl 33 | 4.42 | −152.259 | −147.456 | −4.803 |  |
| Cl 34 | 4.42 | −152.257 | −147.451 | −4.806 |  |
| Np 53 | 5.41 | −110.776 | −106.034 | −4.743 |  |
| Np 54 | 5.42 | −110.771 | −106.034 | −4.736 |  |
| Np 55 | 5.97 | −111.231 | −106.575 | −4.656 |  |
| Np 56 | 5.97 | −111.230 | −106.578 | −4.651 |  |
| Cl 40 | 7.09 | −152.438 | −148.056 | −4.382 |  |
| Cl 39 | 7.09 | −152.438 | −148.061 | −4.377 |  |
| Cl 35 | 7.13 | −152.762 | −148.272 | −4.490 |  |
| Cl 36 | 7.14 | −152.769 | −148.284 | −4.485 |  |
| Cl 38 | 7.15 | −152.225 | −148.126 | −4.099 |  |
| Cl 37 | 7.16 | −152.231 | −148.135 | −4.097 |  |

The 22 inner atoms' mean shift is −5.105 eV, with a scatter of 0.056 about a slope that, if it went on, would drop 0.49 eV from the middle to a side.

No band edges are taken from this face, since its two sides differ, and its middle holds a field of about 0.07 V/Å, in a slab 14 Å thick. Its own highest filled level lies 4.60 and 5.71 eV under the vacuum below and above.

## Limits

The faces are clean and in vacuum. Water, adsorbates or another termination add dipoles, which would move these levels. Spin–orbit coupling is left out, and would move an edge that lies on a heavy element. An edge that lies in a shell with a U moves with that U, whose own error isn't in the bar, and multiplets are left out. (001) gives no band edges, since its two sides differ, and its middle holds a field of about 0.1 V/Å, in a slab 15 Å thick. (1 0 −2) gives no band edges, since its two sides differ, and its middle holds a field of about 0.07 V/Å, in a slab 14 Å thick.
